# Inelastic neutron scattering: YbVPSe2NO13, polymorph F3

The nominal charges in YbVPSe2NO13 are Yb +3, V +5, P +5, Se +4, N +5 and O -2.

The phonons here are calculated in the learned interatomic potential that was used for the structure search.

A neutron that creates a phonon loses that phonon's energy, so the scattering at each momentum transfer Q maps the spectrum. For one mode of angular frequency ω and eigenvector e, the strength is |Σ b·exp(−Q·U·Q/2)·(Q·e)/√m|²·(n + 1)·ħ/(2ω). Σ runs over the primitive cell's N atoms, b is the natural element's coherent scattering length in pymatgen's table, U the atom's mean square displacement, m its mass and n the mode's occupation. The dynamical matrix is taken at Q with the atoms' positions in its phases, so e already holds the phase factor through which the atoms interfere. S(Q, E) is the sum of the strengths in an energy bin, averaged over the directions of Q, and divided by N and by the bin's width. Modes under 0.1 THz are left out.

Polymorph F3's values are those of ordering F3-1 (P1, 38 atoms) alone. It stands for 100% of the weight at 300 K, which is its own and that of any other orderings that weren't calculated and are assigned to it. It is periodic, so disorder among the sites isn't included.

## Polymorph F3

The phonons are the learned potential's, from a supercell of 2774 atoms. In each of 40 shells of Q, 0.25 1/Å thick, 100 vectors were drawn at random. The table gives S(Q, E) in thousandths of fm² per meV and atom, averaged over ranges of Q in 1/Å. Empty rows are skipped. Below the optical modes the scattering comes from few of the vectors, and is the least sure. Warming fills the low modes, but its thermal factor also weakens every one-phonon line, so the warm spectrum can lie under the cold one at high energies.

| Energy (meV) | 20 K, Q 0 to 2 | 20 K, Q 2 to 4 | 20 K, Q 4 to 6 | 20 K, Q 6 to 8 | 20 K, Q 8 to 10 | 300 K, Q 2 to 10 |
| --- | --- | --- | --- | --- | --- | --- |
| 0.0 to 2.6 | 1.1 | 12.8 | 17.4 | 36.0 | 49.7 | 187.3 |
| 2.6 to 5.2 | 2.8 | 20.1 | 60.5 | 100.3 | 164.8 | 324.3 |
| 5.2 to 7.8 | 5.7 | 46.6 | 133.1 | 219.7 | 328.8 | 463.7 |
| 7.8 to 10.4 | 5.0 | 39.2 | 108.6 | 185.8 | 261.8 | 291.6 |
| 10.4 to 13.0 | 4.3 | 30.9 | 91.3 | 145.4 | 215.0 | 186.4 |
| 13.0 to 15.6 | 4.2 | 28.6 | 77.6 | 134.5 | 190.4 | 140.1 |
| 15.6 to 18.2 | 4.4 | 27.9 | 74.6 | 131.5 | 182.3 | 119.7 |
| 18.2 to 20.8 | 4.8 | 29.6 | 85.7 | 148.5 | 202.8 | 126.8 |
| 20.8 to 23.4 | 3.6 | 22.4 | 65.3 | 110.0 | 157.9 | 87.5 |
| 23.4 to 26.0 | 3.5 | 21.7 | 60.5 | 102.3 | 147.6 | 76.1 |
| 26.0 to 28.7 | 2.8 | 19.4 | 51.6 | 94.1 | 130.5 | 65.9 |
| 28.7 to 31.3 | 2.3 | 15.8 | 41.8 | 67.7 | 101.1 | 48.6 |
| 31.3 to 33.9 | 1.9 | 13.4 | 35.6 | 60.8 | 86.6 | 40.7 |
| 33.9 to 36.5 | 0.9 | 6.8 | 18.1 | 30.3 | 47.2 | 20.0 |
| 36.5 to 39.1 | 1.2 | 8.9 | 22.2 | 38.3 | 57.8 | 24.4 |
| 39.1 to 41.7 | 1.2 | 7.4 | 19.4 | 33.4 | 49.1 | 20.6 |
| 41.7 to 44.3 | 1.1 | 6.9 | 17.1 | 30.4 | 44.7 | 18.2 |
| 44.3 to 46.9 | 0.8 | 4.8 | 12.3 | 22.1 | 32.0 | 12.9 |
| 46.9 to 49.5 | 0.8 | 4.4 | 11.9 | 19.6 | 29.7 | 11.8 |
| 49.5 to 52.1 | 0.7 | 3.6 | 8.9 | 15.4 | 25.0 | 9.5 |
| 52.1 to 54.7 | 0.9 | 4.9 | 13.4 | 24.1 | 34.5 | 13.8 |
| 54.7 to 57.3 | 0.8 | 4.0 | 10.9 | 18.7 | 28.4 | 11.0 |
| 57.3 to 59.9 | 0.6 | 3.0 | 8.2 | 15.2 | 21.8 | 8.3 |
| 59.9 to 62.5 | 0.5 | 2.9 | 8.2 | 14.7 | 22.0 | 8.2 |
| 62.5 to 65.1 | 0.3 | 2.0 | 4.8 | 9.1 | 13.0 | 4.9 |
| 65.1 to 67.7 | 0.3 | 1.2 | 3.1 | 5.3 | 8.1 | 2.9 |
| 67.7 to 70.3 | 0.4 | 2.4 | 8.7 | 13.5 | 21.8 | 7.9 |
| 70.3 to 72.9 | 0.2 | 1.3 | 3.1 | 5.8 | 9.0 | 3.2 |
| 72.9 to 75.5 | 0.5 | 2.6 | 8.1 | 14.0 | 22.3 | 7.4 |
| 75.5 to 78.1 | 0.2 | 1.3 | 3.9 | 6.8 | 10.2 | 3.5 |
| 78.1 to 80.7 | 0.2 | 1.5 | 4.4 | 7.2 | 12.4 | 4.3 |
| 80.7 to 83.4 | 0.2 | 1.5 | 4.7 | 7.7 | 13.2 | 4.6 |
| 83.4 to 86.0 | 0.1 | 0.7 | 1.5 | 2.7 | 4.3 | 1.6 |
| 86.0 to 88.6 | 0.0 | 0.1 | 0.1 | 0.4 | 0.3 | 0.1 |
| 88.6 to 91.2 | 0.4 | 2.0 | 10.2 | 15.7 | 18.9 | 6.4 |
| 91.2 to 93.8 | 0.0 | 0.2 | 0.5 | 1.1 | 1.1 | 0.5 |
| 93.8 to 96.4 | 0.4 | 1.9 | 9.8 | 15.9 | 19.5 | 6.8 |
| 96.4 to 99.0 | 0.3 | 2.2 | 4.6 | 9.1 | 12.6 | 4.8 |
| 99.0 to 101.6 | 0.3 | 2.4 | 5.2 | 11.0 | 15.7 | 5.5 |
| 101.6 to 104.2 | 0.4 | 5.6 | 17.1 | 28.3 | 45.6 | 14.3 |
| 106.8 to 109.4 | 0.1 | 0.5 | 1.0 | 2.2 | 2.6 | 1.1 |
| 109.4 to 112.0 | 0.5 | 2.5 | 5.4 | 11.3 | 15.1 | 5.6 |
| 112.0 to 114.6 | 0.1 | 0.7 | 1.3 | 3.4 | 4.0 | 1.6 |
| 114.6 to 117.2 | 0.2 | 1.1 | 2.2 | 4.8 | 6.6 | 2.2 |
| 117.2 to 119.8 | 0.3 | 1.9 | 4.4 | 9.2 | 12.0 | 4.5 |
| 119.8 to 122.4 | 0.1 | 0.7 | 1.5 | 3.4 | 4.4 | 1.6 |
| 122.4 to 125.0 | 0.1 | 0.7 | 1.1 | 2.4 | 3.2 | 1.2 |
| 125.0 to 127.6 | 0.3 | 1.5 | 3.6 | 6.8 | 9.7 | 3.5 |
| 127.6 to 130.2 | 0.0 | 0.0 | 0.1 | 0.2 | 0.2 | 0.1 |
| 130.2 to 132.8 | 0.6 | 1.8 | 4.9 | 9.1 | 12.4 | 4.2 |
| 132.8 to 135.5 | 0.4 | 1.2 | 3.8 | 6.6 | 8.1 | 2.9 |
| 135.5 to 138.1 | 0.2 | 1.0 | 1.9 | 4.0 | 5.8 | 2.0 |
| 138.1 to 140.7 | 0.1 | 0.8 | 1.2 | 3.5 | 3.7 | 1.5 |
| 140.7 to 143.3 | 0.1 | 0.8 | 1.2 | 3.3 | 3.5 | 1.4 |
| 143.3 to 145.9 | 0.0 | 0.2 | 0.2 | 0.5 | 0.7 | 0.3 |
| 145.9 to 148.5 | 0.1 | 0.8 | 1.1 | 2.9 | 3.6 | 1.4 |
| 148.5 to 151.1 | 0.0 | 0.2 | 0.3 | 0.8 | 1.0 | 0.3 |
| 169.3 to 171.9 | 0.1 | 2.0 | 3.0 | 6.1 | 10.1 | 2.9 |
| 171.9 to 174.5 | 0.2 | 3.1 | 5.0 | 9.7 | 16.6 | 5.0 |
| 174.5 to 177.1 | 0.0 | 0.1 | 0.3 | 0.6 | 1.2 | 0.3 |
| 184.9 to 187.5 | 0.1 | 0.9 | 1.4 | 2.9 | 4.7 | 1.5 |
| 187.5 to 190.2 | 0.2 | 2.5 | 3.7 | 6.2 | 12.9 | 3.9 |
| 190.2 to 192.8 | 0.1 | 1.5 | 2.4 | 4.1 | 7.8 | 2.5 |
| 192.8 to 195.4 | 0.0 | 0.2 | 0.3 | 0.5 | 1.2 | 0.3 |

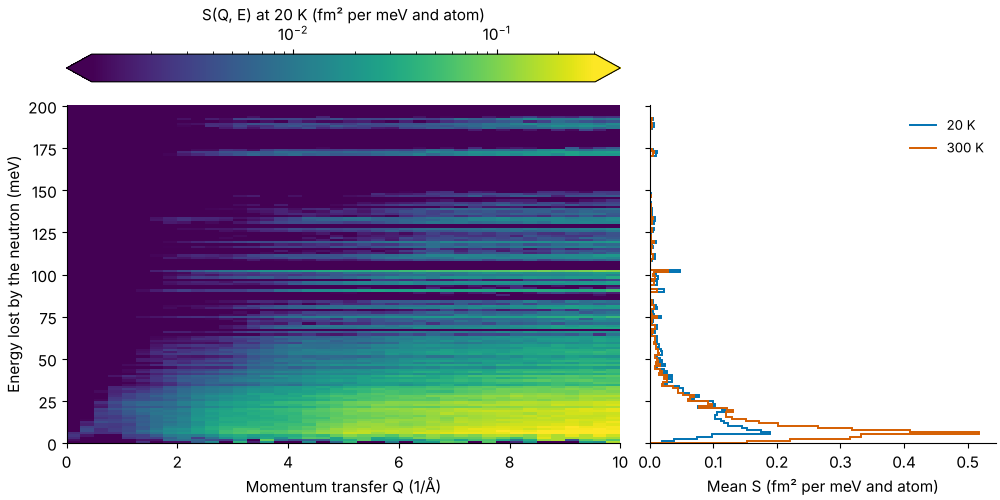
The coherent one-phonon scattering by a powder of F3 at 20 K (left, on a logarithmic scale), and its mean over Q from 2 to 10 1/Å at two temperatures (right). The speckle comes from sampling 100 vectors in each shell of Q.

These are the peaks of the mean spectrum at 20 K. A peak is a bin, 1.30 meV wide, that stands over three combined standard errors above the dip between it and any higher one. The search starts after the first bin that lies wholly above 0.1 THz, and at most the ten highest are listed.

| Energy (meV) | THz | S (fm² per meV and atom) | Standard error of S over ten batches of directions |
| --- | --- | --- | --- |
| 5.9 | 1.42 | 0.1888 | ±0.0044 |
| 18.9 | 4.57 | 0.1191 | ±0.0013 |
| 22.8 | 5.51 | 0.1022 | ±0.0015 |
| 28.0 | 6.77 | 0.0780 | ±0.0011 |
| 37.1 | 8.98 | 0.0354 | ±0.0005 |
| 39.7 | 9.61 | 0.0358 | ±0.0006 |
| 42.3 | 10.23 | 0.0271 | ±0.0006 |
| 46.2 | 11.18 | 0.0234 | ±0.0004 |
| 90.5 | 21.89 | 0.0223 | ±0.0005 |
| 102.2 | 24.72 | 0.0482 | ±0.0011 |

## Limits

As a test, six supercells were drawn from the harmonic phonons' own distribution of displacements, with zero-point motion. This is the rms force that the harmonic constants miss in them, as a share of the whole, at the first of 100, 300 and 600 K where it passes 40%. The test's supercell is smaller than the phonons', and has harmonic constants of its own. A large share need not shift an element's mean frequency much.

| T (K) | All atoms of F3 | N | O | P | V | Se | Yb |
| --- | --- | --- | --- | --- | --- | --- | --- |
| 600 | 36% | 27% | 39% | 29% | 35% | 35% | 42% |

The bars cover the sampling alone. Incoherent scattering, absorption, scattering by several phonons and the modes' widths are left out, as is which Q and E an instrument can reach. For Yb in F3 42% of the rms force isn't harmonic at 600 K, so that element's motion is rough from there. No separate long-range electric term is added to the phonons, so the splitting of longitudinal from transverse optical modes is missing at Γ and rough near it. The potential has no spins, and magnetic scattering is left out.
